# The electronic structure of SmMgScInF11, state by state (part 1 of 2)

The nominal charges in SmMgScInF11 are Sm +3, Mg +2, Sc +3, In +3 and F -1. A search with a learned interatomic potential found its low states, of which a few were chosen to stand for the rest. The states were relaxed in DFT (VASP 6.6.1, r²SCAN+rVV10, PAW, a cutoff of 600 eV, no spin-orbit coupling and no U), keeping their symmetry. They were picked by the potential's energies, as the lowest states of the close polymorphs and of some unlike ones, with samples of the orderings, so some low states are left out. The relaxations used a coarser k-mesh than the final energies and bands. The 4f electrons of Sm were held in the core. A structure is given by its space group, its conventional cell in Å and degrees, and one atom of each site, with its Wyckoff position and fractional coordinates. Wave vectors and meshes refer to the primitive cell that was calculated, which isn't always the one printed. An atom's neighbours are those within 1.2 times the distance of its nearest, with each distance scaled by the two atoms' covalent radii, and any within the sum of those radii.

F1-1, one ordering of polymorph F1, has 60 atoms in the cell that was calculated.
Its relaxation, from the learned potential's structure, with the volume in Å³/atom, the pressure in GPa, the largest force in eV/Å and the energy in meV/atom above the last step's:
12.911 +0.56 0.257 +1.13
12.862 +0.01 0.052 +0.07
12.883 -0.09 0.014 0.00
Relaxed:
C2/c; a 26.459, b 6.689, c 8.979, α 90.0, β 103.4, γ 90.0
Sm 8f 0.392 0.740 0.916
Mg 4d 0.250 0.750 0.000
Mg 4e 0.000 0.218 0.750
Sc 8f 0.055 0.271 0.168
In 8f 0.309 0.805 0.445
F 8f 0.152 0.702 0.329
F 8f 0.028 0.270 0.382
F 8f 0.311 0.866 0.939
F 8f 0.114 0.416 0.083
F 8f 0.223 0.701 0.783
F 8f 0.238 0.936 0.491
F 8f 0.383 0.733 0.162
F 8f 0.043 0.575 0.184
F 8f 0.051 0.963 0.188
F 8f 0.352 0.450 0.907
F 8f 0.458 0.691 0.548
Sm has 8 F at 2.20–2.47 Å; Mg has 6 F at 1.90–2.13 Å; Sc has 7 F at 1.97–2.21 Å; In has 7 F at 2.03–2.23 Å.
By those neighbours, no two Sm share an anion; no two Mg share an anion; the Sc polyhedra share edges with one another and form isolated groups; the In polyhedra share edges with one another and form isolated groups. All the bonds between cations and anions together form a three-dimensional network.

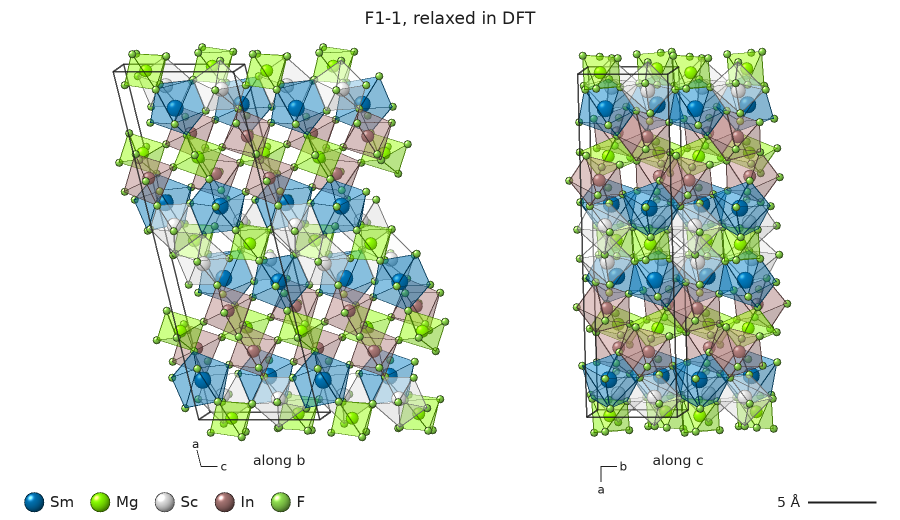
F1-1, relaxed in DFT, seen along b (left) and along c (right), with its conventional cell outlined. Polyhedra are drawn round Sm, Mg, Sc and In.

Volume 12.88 Å³/atom. Energy 0.0 meV/atom above DFT's lowest, where the learned potential had 0.0 above its own lowest of these.
On the final k-mesh, 4×3×2, the largest force is 0.018 eV/Å.
The gap is 6.34 eV, and direct.
The valence top lies at k = (0.000, 0.000, 0.000) in the calculated cell's axes, and is 99% F p. Its inverse masses along x, y and z are 0.04, 0.08 and 0.09 per electron mass.
The conduction bottom lies at k = (0.000, 0.000, 0.000) in the calculated cell's axes, and is 62% In s, 17% F p and 13% F s. Its inverse masses along x, y and z are 0.51, 1.34 and 1.22 per electron mass.
The relaxation and the bands in r²SCAN+rVV10 took 4453 s on 16 CPU cores (AMD EPYC).
The bands nearest the valence top, in eV from it:
Γ: -0.18 -0.17 -0.11 -0.10 -0.07 -0.06 -0.04 0.00 6.34 7.09 7.11 7.15 7.18 7.20 7.21 7.22
C: -0.17 -0.17 -0.14 -0.12 -0.08 -0.06 -0.06 -0.06 6.96 7.07 7.08 7.13 7.15 7.17 7.19 7.21
C_2: -0.17 -0.17 -0.14 -0.12 -0.08 -0.06 -0.06 -0.06 6.96 7.07 7.08 7.13 7.15 7.17 7.19 7.21
Y_2: -0.16 -0.16 -0.12 -0.11 -0.08 -0.07 -0.05 -0.01 6.38 7.09 7.14 7.15 7.16 7.19 7.20 7.23
M_2: -0.16 -0.16 -0.11 -0.11 -0.07 -0.07 0.00 0.00 6.81 6.81 7.12 7.12 7.15 7.15 7.20 7.20
D: -0.16 -0.16 -0.13 -0.13 -0.10 -0.10 0.00 0.00 7.05 7.05 7.09 7.09 7.18 7.18 7.24 7.24
D_2: -0.16 -0.16 -0.13 -0.13 -0.10 -0.10 0.00 0.00 7.05 7.05 7.09 7.09 7.18 7.18 7.24 7.24
A: -0.14 -0.14 -0.10 -0.10 -0.07 -0.07 -0.01 -0.01 6.79 6.79 7.10 7.10 7.17 7.17 7.21 7.21
L_2: -0.16 -0.16 -0.13 -0.12 -0.12 -0.10 0.00 0.01 7.04 7.06 7.06 7.10 7.18 7.18 7.22 7.26
V_2: -0.17 -0.17 -0.15 -0.12 -0.07 -0.07 -0.06 -0.06 6.99 7.03 7.09 7.13 7.16 7.17 7.17 7.21
0.2 of the way from Γ to C: -0.19 -0.17 -0.11 -0.10 -0.08 -0.06 -0.04 0.00 6.39 7.08 7.11 7.15 7.17 7.20 7.21 7.23
0.4 of the way from Γ to C: -0.20 -0.16 -0.11 -0.10 -0.09 -0.07 -0.04 -0.01 6.53 7.06 7.10 7.14 7.16 7.19 7.21 7.26
0.6 of the way from Γ to C: -0.19 -0.17 -0.11 -0.11 -0.10 -0.07 -0.05 -0.03 6.73 7.04 7.09 7.13 7.15 7.18 7.21 7.27
0.8 of the way from Γ to C: -0.18 -0.17 -0.13 -0.12 -0.08 -0.07 -0.06 -0.05 6.93 7.02 7.09 7.13 7.15 7.17 7.21 7.23
0.2 of the way from C_2 to Y_2: -0.18 -0.16 -0.14 -0.11 -0.09 -0.07 -0.06 -0.04 6.83 7.07 7.10 7.12 7.14 7.18 7.20 7.25
0.4 of the way from C_2 to Y_2: -0.18 -0.17 -0.12 -0.10 -0.10 -0.07 -0.06 -0.03 6.67 7.07 7.12 7.12 7.14 7.18 7.21 7.27
0.6 of the way from C_2 to Y_2: -0.17 -0.16 -0.12 -0.11 -0.09 -0.06 -0.06 -0.01 6.52 7.08 7.13 7.14 7.15 7.19 7.20 7.26
0.8 of the way from C_2 to Y_2: -0.16 -0.16 -0.12 -0.11 -0.08 -0.07 -0.05 -0.01 6.42 7.09 7.13 7.15 7.16 7.19 7.20 7.24
0.2 of the way from Y_2 to Γ: -0.16 -0.16 -0.12 -0.11 -0.08 -0.07 -0.05 -0.01 6.38 7.09 7.13 7.15 7.17 7.19 7.20 7.23
0.4 of the way from Y_2 to Γ: -0.16 -0.16 -0.12 -0.11 -0.07 -0.06 -0.05 0.00 6.37 7.09 7.12 7.15 7.17 7.19 7.20 7.23
0.6 of the way from Y_2 to Γ: -0.17 -0.16 -0.11 -0.11 -0.07 -0.06 -0.05 0.00 6.35 7.09 7.12 7.15 7.18 7.20 7.20 7.22
0.8 of the way from Y_2 to Γ: -0.17 -0.17 -0.11 -0.10 -0.07 -0.06 -0.04 0.00 6.34 7.09 7.11 7.15 7.18 7.20 7.21 7.22
0.2 of the way from Γ to M_2: -0.18 -0.17 -0.11 -0.10 -0.07 -0.06 -0.04 0.00 6.36 7.09 7.11 7.14 7.17 7.19 7.20 7.22
0.4 of the way from Γ to M_2: -0.18 -0.17 -0.11 -0.10 -0.08 -0.05 -0.03 0.00 6.43 7.09 7.11 7.11 7.17 7.18 7.20 7.22
0.6 of the way from Γ to M_2: -0.17 -0.17 -0.12 -0.09 -0.09 -0.05 -0.02 0.00 6.54 7.03 7.10 7.12 7.16 7.17 7.20 7.21
0.8 of the way from Γ to M_2: -0.16 -0.16 -0.12 -0.10 -0.08 -0.06 -0.01 0.00 6.67 6.93 7.11 7.12 7.15 7.16 7.20 7.21
0.2 of the way from M_2 to D: -0.16 -0.16 -0.11 -0.11 -0.07 -0.07 0.00 0.00 6.83 6.83 7.12 7.12 7.15 7.15 7.20 7.20
0.4 of the way from M_2 to D: -0.16 -0.16 -0.11 -0.11 -0.08 -0.08 0.00 0.00 6.91 6.91 7.11 7.11 7.14 7.14 7.20 7.20
0.6 of the way from M_2 to D: -0.17 -0.17 -0.12 -0.12 -0.10 -0.10 0.00 0.00 6.99 6.99 7.10 7.10 7.16 7.16 7.19 7.19
0.8 of the way from M_2 to D: -0.16 -0.16 -0.12 -0.12 -0.11 -0.11 0.00 0.00 7.03 7.03 7.09 7.09 7.18 7.18 7.21 7.21
0.2 of the way from D_2 to A: -0.15 -0.15 -0.12 -0.12 -0.10 -0.10 0.00 0.00 7.04 7.04 7.08 7.08 7.18 7.18 7.22 7.22
0.4 of the way from D_2 to A: -0.15 -0.15 -0.11 -0.11 -0.10 -0.10 0.00 0.00 6.99 6.99 7.08 7.08 7.18 7.18 7.20 7.20
0.6 of the way from D_2 to A: -0.15 -0.15 -0.10 -0.10 -0.09 -0.09 -0.01 -0.01 6.90 6.90 7.09 7.09 7.17 7.17 7.20 7.20
0.8 of the way from D_2 to A: -0.14 -0.14 -0.10 -0.10 -0.07 -0.07 -0.01 -0.01 6.82 6.82 7.10 7.10 7.17 7.17 7.20 7.20
0.2 of the way from A to Γ: -0.15 -0.13 -0.10 -0.09 -0.09 -0.06 -0.02 -0.01 6.66 6.91 7.10 7.11 7.17 7.18 7.20 7.21
0.4 of the way from A to Γ: -0.16 -0.14 -0.10 -0.10 -0.09 -0.05 -0.02 -0.01 6.53 7.01 7.10 7.11 7.17 7.18 7.20 7.21
0.6 of the way from A to Γ: -0.17 -0.15 -0.10 -0.10 -0.08 -0.05 -0.03 -0.01 6.43 7.08 7.11 7.11 7.17 7.19 7.20 7.22
0.8 of the way from A to Γ: -0.17 -0.17 -0.11 -0.10 -0.07 -0.06 -0.04 0.00 6.36 7.09 7.11 7.14 7.18 7.20 7.20 7.22
0.2 of the way from L_2 to Γ: -0.17 -0.15 -0.12 -0.11 -0.11 -0.10 -0.01 0.00 7.02 7.05 7.07 7.10 7.16 7.18 7.20 7.25
0.4 of the way from L_2 to Γ: -0.18 -0.15 -0.12 -0.11 -0.10 -0.09 -0.02 -0.01 6.83 7.06 7.09 7.10 7.14 7.18 7.20 7.25
0.6 of the way from L_2 to Γ: -0.19 -0.15 -0.11 -0.11 -0.09 -0.07 -0.03 -0.01 6.59 7.07 7.10 7.12 7.16 7.19 7.21 7.24
0.8 of the way from L_2 to Γ: -0.19 -0.16 -0.11 -0.10 -0.08 -0.06 -0.04 0.00 6.40 7.08 7.11 7.14 7.17 7.20 7.21 7.23
0.2 of the way from Γ to V_2: -0.19 -0.17 -0.11 -0.10 -0.08 -0.06 -0.04 0.00 6.38 7.08 7.11 7.15 7.17 7.20 7.21 7.23
0.4 of the way from Γ to V_2: -0.19 -0.16 -0.11 -0.11 -0.09 -0.07 -0.04 -0.01 6.51 7.07 7.10 7.14 7.16 7.19 7.21 7.26
0.6 of the way from Γ to V_2: -0.19 -0.17 -0.12 -0.10 -0.10 -0.07 -0.05 -0.03 6.69 7.05 7.10 7.13 7.15 7.18 7.21 7.27
0.8 of the way from Γ to V_2: -0.18 -0.17 -0.13 -0.11 -0.09 -0.07 -0.06 -0.04 6.88 7.04 7.09 7.12 7.14 7.18 7.21 7.24
The density of states per eV and atom, smeared by 0.1 eV, against the energy in eV from the valence top. An orbital's share counts only what lies in the atoms' spheres. Energies with no states are left out. Columns: total, F p, Sc d, In s, Sm d.
-4.6: 0.02 0.01 0.00 0.00 0.00
-4.4: 0.25 0.15 0.00 0.05 0.00
-4.2: 0.26 0.16 0.00 0.05 0.00
-4.0: 0.22 0.14 0.00 0.03 0.00
-3.8: 0.24 0.16 0.00 0.01 0.00
-3.6: 0.32 0.22 0.01 0.00 0.01
-3.4: 0.62 0.43 0.01 0.00 0.01
-3.2: 0.85 0.59 0.01 0.00 0.02
-3.0: 0.82 0.57 0.01 0.00 0.01
-2.8: 0.96 0.68 0.01 0.00 0.02
-2.6: 1.02 0.73 0.01 0.00 0.02
-2.4: 1.05 0.77 0.01 0.00 0.02
-2.2: 1.06 0.79 0.01 0.00 0.02
-2.0: 1.10 0.83 0.01 0.00 0.01
-1.8: 0.95 0.72 0.01 0.00 0.01
-1.6: 1.12 0.86 0.01 0.00 0.01
-1.4: 1.23 0.96 0.01 0.00 0.01
-1.2: 1.44 1.15 0.01 0.00 0.01
-1.0: 1.65 1.33 0.01 0.00 0.01
-0.8: 1.63 1.32 0.00 0.00 0.01
-0.6: 1.65 1.36 0.00 0.00 0.01
-0.4: 1.65 1.38 0.00 0.00 0.00
-0.2: 1.17 0.98 0.00 0.00 0.00
0.0: 0.67 0.57 0.00 0.00 0.00
0.2: 0.03 0.03 0.00 0.00 0.00
6.4: 0.02 0.00 0.00 0.01 0.00
6.6: 0.05 0.01 0.00 0.03 0.00
6.8: 0.06 0.01 0.01 0.03 0.00
7.0: 0.39 0.03 0.23 0.05 0.01
7.2: 0.88 0.07 0.56 0.07 0.01
7.4: 0.25 0.02 0.17 0.02 0.00
7.6: 0.06 0.01 0.01 0.03 0.00
7.8: 0.26 0.05 0.06 0.11 0.01
8.0: 0.55 0.04 0.34 0.04 0.03
8.2: 0.45 0.04 0.28 0.03 0.02
8.4: 0.05 0.00 0.03 0.00 0.00
8.6: 0.31 0.03 0.19 0.00 0.04
8.8: 0.69 0.06 0.24 0.00 0.24
9.0: 0.55 0.05 0.22 0.00 0.17
9.2: 0.10 0.01 0.05 0.00 0.01
9.4: 0.12 0.01 0.01 0.00 0.04
9.6: 0.40 0.04 0.02 0.00 0.21
9.8: 0.38 0.04 0.02 0.00 0.21
10.0: 0.36 0.04 0.02 0.00 0.21
10.2: 0.27 0.03 0.01 0.00 0.14
10.4: 0.25 0.02 0.01 0.00 0.09
10.6: 0.32 0.03 0.01 0.01 0.14
10.8: 0.34 0.04 0.01 0.01 0.14
11.0: 0.24 0.03 0.00 0.01 0.07
11.2: 0.26 0.03 0.00 0.00 0.09
11.4: 0.32 0.04 0.00 0.01 0.12
11.6: 0.26 0.03 0.00 0.01 0.09
11.8: 0.20 0.03 0.00 0.01 0.04
12.0: 0.22 0.03 0.00 0.01 0.04
12.2: 0.21 0.03 0.00 0.01 0.02
12.4: 0.22 0.03 0.00 0.01 0.02
12.6: 0.20 0.03 0.00 0.00 0.02
12.8: 0.25 0.03 0.00 0.01 0.02
13.0: 0.25 0.03 0.00 0.01 0.02
13.2: 0.21 0.03 0.00 0.00 0.01
13.4: 0.23 0.03 0.00 0.00 0.01
13.6: 0.21 0.03 0.00 0.00 0.01
13.8: 0.25 0.03 0.00 0.00 0.01
14.0: 0.31 0.04 0.00 0.00 0.01

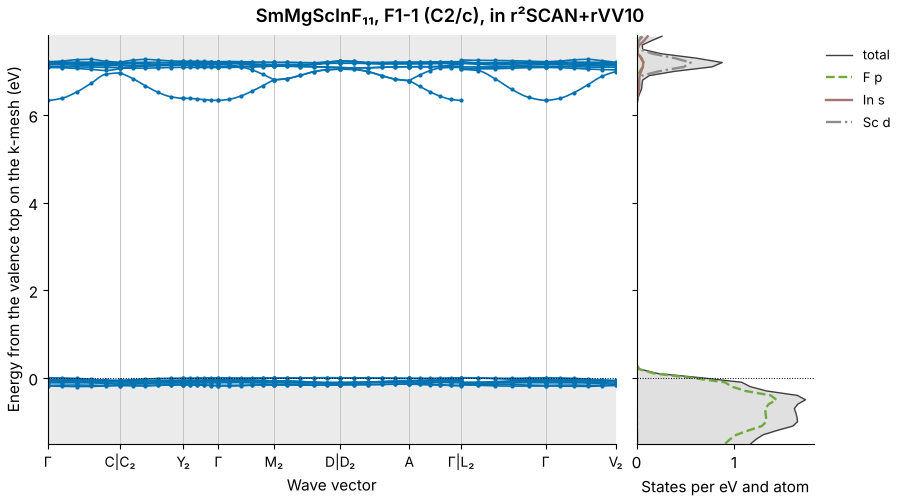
Bands and density of states of F1-1, in its cell of 60 atoms. The gap is 6.34 eV and direct. The valence top lies at Γ with most weight on F p, and the conduction bottom at Γ with most on In s. Dots are calculated levels and lines join them in order of energy; only 16 bands round the valence top were kept, and any others lie in the grey areas.

F1-22, an ordering of polymorph F1, has 60 atoms in the cell that was calculated.
Its relaxation, from the learned potential's structure, with the volume in Å³/atom, the pressure in GPa, the largest force in eV/Å and the energy in meV/atom above the last step's:
13.424 +8.47 6.982 +216.11
13.184 +9.77 7.019 +212.15
13.111 +9.50 6.691 +194.91
13.034 +8.60 6.001 +165.38
12.981 +7.67 5.361 +141.84
13.043 +6.02 4.475 +111.69
13.075 +4.83 3.849 +95.39
13.056 +3.85 3.091 +76.38
13.158 +2.89 2.727 +65.15
13.255 +1.78 2.057 +54.72
13.349 +0.75 1.438 +45.94
13.363 +0.45 1.169 +41.44
13.449 -0.43 0.996 +39.58
13.497 -0.65 0.746 +36.76
13.492 -0.42 0.690 +35.07
13.424 +0.29 2.204 +37.77
13.488 -0.22 0.988 +33.40
13.435 +0.10 0.697 +30.93
13.407 +0.16 0.744 +29.25
13.396 -0.17 0.887 +28.30
13.422 -0.49 0.736 +26.72
13.439 -0.75 0.597 +24.91
13.410 -0.54 0.547 +23.38
13.390 -0.09 0.861 +24.63
13.306 -0.03 0.798 +21.98
13.301 -0.05 0.875 +22.15
13.335 -0.54 0.727 +21.53
13.357 -0.70 0.824 +18.99
13.332 -0.38 0.691 +16.58
13.285 -0.54 0.833 +15.37
13.207 -0.04 0.831 +12.56
13.190 +0.12 0.767 +10.43
13.240 -0.28 0.578 +9.31
13.265 -0.36 0.473 +8.17
13.249 -0.21 0.414 +7.21
13.217 +0.21 1.468 +9.56
13.240 -0.39 0.625 +7.70
13.249 -0.24 0.413 +7.21
13.001 +1.01 0.415 +7.20
13.059 +0.51 0.392 +4.66
13.210 -0.22 0.326 +4.78
13.158 +0.04 0.325 +3.74
13.178 -0.10 0.164 +3.58
13.175 -0.31 0.227 +3.36
13.166 -0.17 0.588 +3.95
13.188 -0.21 0.373 +2.85
13.196 -0.19 0.384 +2.38
13.157 -0.02 0.279 +1.87
13.146 +0.04 0.237 +1.67
13.162 +0.05 0.159 +1.38
13.159 +0.01 0.268 +1.38
13.172 -0.02 0.145 +1.14
13.164 -0.08 0.497 +1.21
13.158 +0.10 0.070 +1.01
13.174 -0.11 0.289 +0.94
13.169 +0.21 0.145 +0.88
13.207 -0.25 0.271 +0.74
13.206 -0.31 0.368 +0.79
13.196 -0.22 0.104 +0.49
13.166 -0.15 0.139 +0.37
13.132 +0.04 0.118 +0.25
13.128 +0.13 0.138 +0.26
13.137 -0.09 0.049 +0.07
13.114 +0.10 0.117 +0.18
13.120 +0.10 0.049 +0.03
13.131 -0.02 0.048 +0.04
13.131 -0.04 0.030 0.00
Relaxed:
P1; a 6.640, b 8.620, c 14.216, α 82.7, β 77.5, γ 89.4
Sm 0.927 0.521 0.645
Sm 0.282 0.193 0.855
Sm 0.140 0.300 0.129
Sm 0.178 0.799 0.007
Mg 0.627 0.363 0.253
Mg 0.438 0.062 0.624
Mg 0.780 0.685 0.888
Mg 0.108 0.864 0.266
Sc 0.536 0.947 0.405
Sc 0.515 0.491 0.506
Sc 0.755 0.249 0.990
Sc 0.385 0.676 0.780
In 0.855 0.113 0.755
In 0.653 0.805 0.143
In 0.120 0.426 0.373
In 0.994 0.970 0.494
F 0.476 0.849 0.677
F 0.766 0.898 0.832
F 0.480 0.449 0.372
F 0.577 0.155 0.328
F 0.716 0.635 0.766
F 0.897 0.272 0.623
F 0.441 0.276 0.562
F 0.300 0.992 0.526
F 0.945 0.734 0.533
F 0.237 0.914 0.377
F 0.324 0.361 0.244
F 0.651 0.570 0.181
F 0.464 0.679 0.923
F 0.096 0.682 0.872
F 0.910 0.966 0.643
F 0.920 0.375 0.277
F 0.462 0.301 0.047
F 0.675 0.032 0.073
F 0.761 0.472 0.942
F 0.786 0.283 0.133
F 0.825 0.761 0.008
F 0.556 0.144 0.723
F 0.982 0.338 0.779
F 0.068 0.320 0.976
F 0.078 0.197 0.431
F 0.134 0.650 0.312
F 0.184 0.099 0.721
F 0.193 0.491 0.507
F 0.675 0.032 0.511
F 0.511 0.724 0.472
F 0.586 0.531 0.630
F 0.823 0.468 0.462
F 0.861 0.912 0.370
F 0.145 0.077 0.221
F 0.950 0.093 0.905
F 0.616 0.196 0.881
F 0.383 0.445 0.814
F 0.572 0.845 0.283
F 0.956 0.836 0.162
F 0.139 0.560 0.090
F 0.320 0.923 0.856
F 0.344 0.812 0.139
F 0.228 0.060 0.016
F 0.194 0.627 0.690
Sm has 7 to 9 F at 2.18–2.69 Å (uncounted ones from 2.76); Mg has 6 F at 1.87–2.21 Å; Sc has 6 or 7 F at 1.95–2.22 Å; In has 6 to 8 F at 2.01–2.40 Å.
By those neighbours, the Sm polyhedra share corners and edges with one another and form chains; no two Mg share an anion; the Sc polyhedra share corners with one another and form isolated groups; the In polyhedra share corners with one another and form isolated groups. All the bonds between cations and anions together form a three-dimensional network.

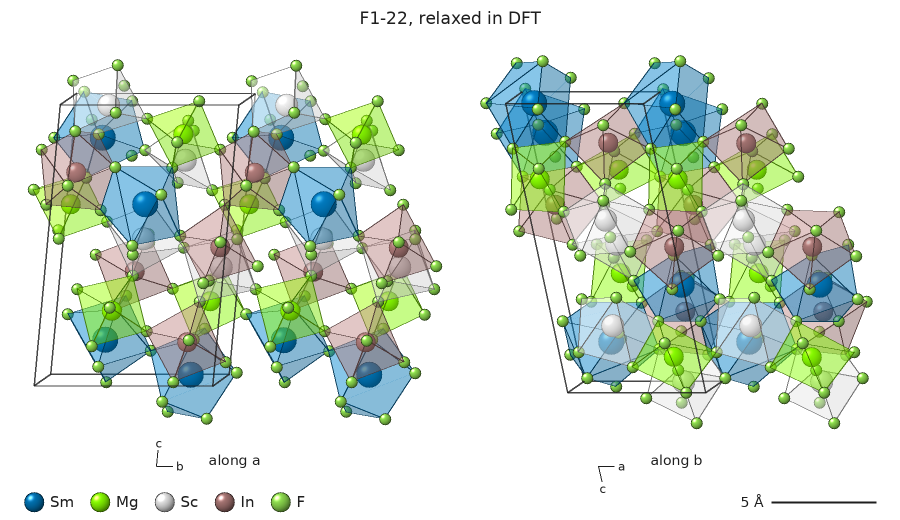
F1-22, relaxed in DFT, seen along a (left) and along b (right), with its conventional cell outlined. Polyhedra are drawn round Sm, Mg, Sc and In.

Volume 13.13 Å³/atom. Energy +24.6 meV/atom above DFT's lowest, where the learned potential had +5.4 above its own lowest of these.
On the final k-mesh, 4×3×2, the largest force is 0.029 eV/Å.
The gap is 5.72 eV, and direct to within 0.005 eV.
The valence top lies at k = (0.250, 0.333, 0.500) in the calculated cell's axes, and is 99% F p. Its inverse masses along x, y and z are 0.05, 0.08 and 0.00 per electron mass.
The conduction bottom lies at k = (0.000, 0.000, 0.000) in the calculated cell's axes, and is 64% In s, 15% F p, 11% F s and 5% Sc d. Its inverse masses along x, y and z are 1.27, 1.04 and 0.58 per electron mass.
The relaxation and the bands in r²SCAN+rVV10 took 19658 s on 16 CPU cores (AMD EPYC), not counting earlier runs of it.
The density of states per eV and atom, smeared by 0.1 eV, against the energy in eV from the valence top. An orbital's share counts only what lies in the atoms' spheres. Energies with no states are left out. Columns: total, Sc d, F p, Sm d.
-5.4: 0.03 0.00 0.01 0.00
-5.2: 0.13 0.00 0.08 0.00
-5.0: 0.14 0.00 0.08 0.00
-4.8: 0.11 0.00 0.06 0.00
-4.6: 0.16 0.00 0.10 0.00
-4.4: 0.10 0.00 0.06 0.00
-4.2: 0.08 0.00 0.05 0.00
-4.0: 0.29 0.00 0.20 0.00
-3.8: 0.42 0.01 0.29 0.01
-3.6: 0.49 0.01 0.34 0.01
-3.4: 0.64 0.01 0.45 0.01
-3.2: 0.72 0.01 0.51 0.01
-3.0: 0.83 0.01 0.58 0.02
-2.8: 1.06 0.02 0.75 0.02
-2.6: 1.11 0.01 0.80 0.02
-2.4: 1.16 0.01 0.85 0.02
-2.2: 1.18 0.01 0.88 0.02
-2.0: 1.26 0.01 0.95 0.02
-1.8: 1.40 0.01 1.08 0.01
-1.6: 1.50 0.01 1.19 0.01
-1.4: 1.45 0.01 1.16 0.01
-1.2: 1.38 0.00 1.12 0.01
-1.0: 1.51 0.00 1.23 0.01
-0.8: 1.56 0.00 1.29 0.01
-0.6: 1.42 0.00 1.18 0.01
-0.4: 1.02 0.00 0.85 0.00
-0.2: 0.55 0.00 0.47 0.00
0.0: 0.28 0.00 0.24 0.00
0.2: 0.02 0.00 0.02 0.00
5.8: 0.03 0.00 0.00 0.00
6.0: 0.07 0.00 0.01 0.00
6.2: 0.06 0.00 0.01 0.00
6.4: 0.03 0.00 0.00 0.00
6.6: 0.14 0.06 0.01 0.00
6.8: 0.46 0.28 0.04 0.00
7.0: 0.56 0.35 0.05 0.01
7.2: 0.56 0.36 0.05 0.00
7.4: 0.22 0.12 0.03 0.00
7.6: 0.26 0.13 0.03 0.00
7.8: 0.34 0.21 0.03 0.01
8.0: 0.24 0.16 0.02 0.01
8.2: 0.14 0.08 0.01 0.02
8.4: 0.37 0.13 0.03 0.12
8.6: 0.40 0.12 0.03 0.14
8.8: 0.44 0.13 0.04 0.15
9.0: 0.39 0.12 0.04 0.14
9.2: 0.31 0.05 0.03 0.14
9.4: 0.31 0.04 0.03 0.14
9.6: 0.43 0.08 0.04 0.16
9.8: 0.28 0.03 0.03 0.11
10.0: 0.31 0.01 0.03 0.13
10.2: 0.22 0.01 0.03 0.09
10.4: 0.28 0.01 0.03 0.10
10.6: 0.32 0.01 0.03 0.13
10.8: 0.32 0.01 0.04 0.13
11.0: 0.32 0.01 0.04 0.14
11.2: 0.32 0.01 0.04 0.12
11.4: 0.25 0.00 0.03 0.06
11.6: 0.21 0.00 0.03 0.04
11.8: 0.22 0.00 0.03 0.03
12.0: 0.25 0.00 0.03 0.03
12.2: 0.25 0.00 0.03 0.03
12.4: 0.22 0.00 0.03 0.03
12.6: 0.23 0.00 0.03 0.02
12.8: 0.21 0.00 0.03 0.02
13.0: 0.20 0.00 0.03 0.02
13.2: 0.20 0.00 0.03 0.01
13.4: 0.21 0.00 0.03 0.01
13.6: 0.23 0.00 0.03 0.01
13.8: 0.19 0.00 0.02 0.01

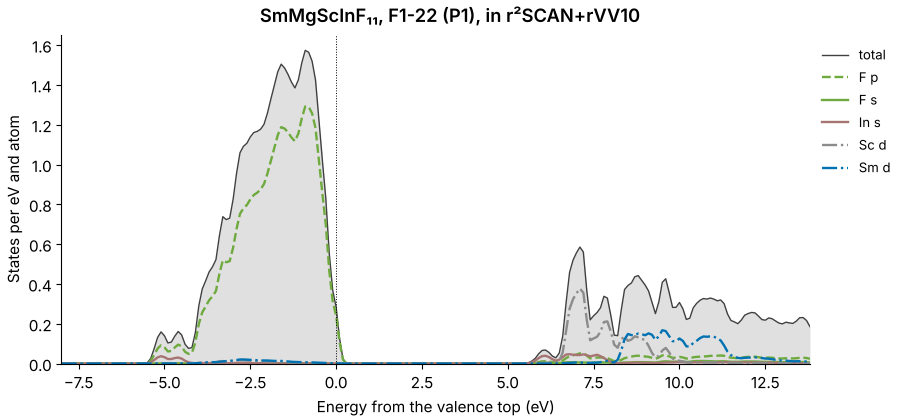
Density of states of F1-22, smeared by 0.1 eV. The gap on the k-mesh is 5.72 eV. The valence top has most weight on F p, and the conduction bottom on In s. No bands along a path were calculated for this cell of 60 atoms.

F1-SQS, a special quasirandom structure of polymorph F1, has 60 atoms in the cell that was calculated.
Relaxed:
P1; a 6.670, b 8.820, c 14.158, α 80.0, β 76.8, γ 89.5
Sm 0.645 0.370 0.229
Sm 0.850 0.111 0.780
Sm 0.661 0.839 0.092
Sm 0.191 0.726 0.004
Mg 0.515 0.486 0.497
Mg 0.789 0.266 0.991
Mg 0.924 0.533 0.602
Mg 0.325 0.175 0.883
Sc 0.521 0.920 0.383
Sc 0.123 0.886 0.243
Sc 0.347 0.593 0.741
Sc 0.220 0.333 0.112
In 0.472 0.052 0.623
In 0.810 0.681 0.870
In 0.120 0.437 0.382
In 0.992 0.980 0.509
F 0.433 0.821 0.678
F 0.850 0.903 0.926
F 0.455 0.438 0.375
F 0.558 0.141 0.326
F 0.579 0.615 0.806
F 0.803 0.074 0.620
F 0.505 0.267 0.544
F 0.308 0.971 0.518
F 0.925 0.753 0.555
F 0.176 0.930 0.378
F 0.291 0.342 0.253
F 0.585 0.617 0.198
F 0.539 0.716 0.979
F 0.143 0.697 0.848
F 0.842 0.859 0.755
F 0.895 0.387 0.308
F 0.541 0.348 0.084
F 0.726 0.083 0.088
F 0.850 0.452 0.898
F 0.916 0.332 0.101
F 0.863 0.639 0.024
F 0.510 0.112 0.757
F 0.853 0.343 0.689
F 0.269 0.481 0.980
F 0.075 0.207 0.450
F 0.138 0.666 0.314
F 0.167 0.090 0.685
F 0.189 0.485 0.517
F 0.686 0.984 0.484
F 0.500 0.704 0.444
F 0.544 0.544 0.622
F 0.833 0.490 0.479
F 0.823 0.892 0.317
F 0.129 0.112 0.206
F 0.016 0.184 0.892
F 0.616 0.190 0.908
F 0.326 0.375 0.799
F 0.466 0.890 0.250
F 0.961 0.824 0.142
F 0.158 0.549 0.144
F 0.297 0.954 0.915
F 0.319 0.864 0.110
F 0.251 0.185 0.021
F 0.084 0.591 0.695
Sm has 7 or 8 F at 2.19–2.51 Å; Mg has 5 or 6 F at 1.89–2.13 Å; Sc has 6 or 7 F at 1.94–2.32 Å; In has 6 or 7 F at 2.01–2.32 Å.
By those neighbours, the Sm polyhedra share corners and edges with one another and form chains; the Mg polyhedra share corners with one another and form chains; the Sc polyhedra share corners and edges with one another and form isolated groups and chains; the In polyhedra share corners and edges with one another and form isolated groups and chains. All the bonds between cations and anions together form a three-dimensional network.
Volume 13.30 Å³/atom. Energy +39.6 meV/atom above DFT's lowest, where the learned potential had +34.7 above its own lowest of these.
On the final k-mesh, 4×3×2, the largest force is 0.032 eV/Å.
The gap is 5.37 eV, and the smallest direct one 5.44 eV.
The valence top lies at k = (0.500, 0.333, 0.500) in the calculated cell's axes, and is 98% F p. Its inverse masses along x, y and z are 0.01, 0.24 and 0.01 per electron mass.
The conduction bottom lies at k = (0.000, 0.000, 0.000) in the calculated cell's axes, and is 65% In s, 18% F p and 11% F s. Its inverse masses along x, y and z are 1.36, 0.82 and 0.32 per electron mass.
The relaxation and the bands in r²SCAN+rVV10 took 6280 s on 16 CPU cores (AMD EPYC).

F2-1, one ordering of polymorph F2, has 45 atoms in the cell that was calculated.
Its relaxation, from the learned potential's structure, with the volume in Å³/atom, the pressure in GPa, the largest force in eV/Å and the energy in meV/atom above the last step's:
13.575 +0.65 0.278 +1.32
13.327 +1.64 0.283 +1.34
13.487 +0.21 0.090 +0.08
13.499 -0.14 0.040 +0.07
13.481 -0.10 0.032 0.00
Relaxed:
P1; a 5.472, b 6.737, c 16.528, α 89.4, β 84.8, γ 89.1
Sm 0.599 0.499 0.478
Sm 0.854 0.995 0.039
Sm 0.583 0.496 0.150
Mg 0.334 0.001 0.876
Mg 0.108 0.493 0.643
Mg 0.092 0.491 0.314
Sc 0.631 0.498 0.788
Sc 0.337 0.996 0.552
Sc 0.823 0.994 0.395
In 0.798 0.996 0.730
In 0.086 0.499 0.968
In 0.355 0.991 0.219
F 0.080 0.983 0.802
F 0.580 0.030 0.951
F 0.891 0.313 0.717
F 0.873 0.679 0.708
F 0.407 0.489 0.891
F 0.112 0.186 0.943
F 0.904 0.327 0.069
F 0.366 0.514 0.715
F 0.894 0.503 0.866
F 0.539 0.188 0.802
F 0.560 0.809 0.812
F 0.118 0.978 0.460
F 0.523 0.987 0.652
F 0.902 0.302 0.390
F 0.859 0.684 0.376
F 0.289 0.686 0.566
F 0.023 0.006 0.622
F 0.325 0.304 0.577
F 0.323 0.532 0.391
F 0.866 0.459 0.567
F 0.543 0.161 0.460
F 0.651 0.839 0.497
F 0.153 0.945 0.122
F 0.542 0.974 0.323
F 0.533 0.164 0.120
F 0.141 0.813 0.950
F 0.332 0.303 0.248
F 0.291 0.677 0.237
F 0.022 0.006 0.289
F 0.297 0.538 0.063
F 0.859 0.450 0.237
F 0.670 0.833 0.161
F 0.773 0.658 0.028
Sm has 8 F at 2.18–2.49 Å; Mg has 6 F at 1.90–2.05 Å; Sc has 7 F at 1.96–2.16 Å; In has 7 F at 2.03–2.21 Å.
By those neighbours, the Sm polyhedra share edges with one another and form isolated groups and chains; no two Mg share an anion; the Sc polyhedra share corners and edges with one another and form isolated groups and chains; no two In share an anion. All the bonds between cations and anions together form a three-dimensional network.

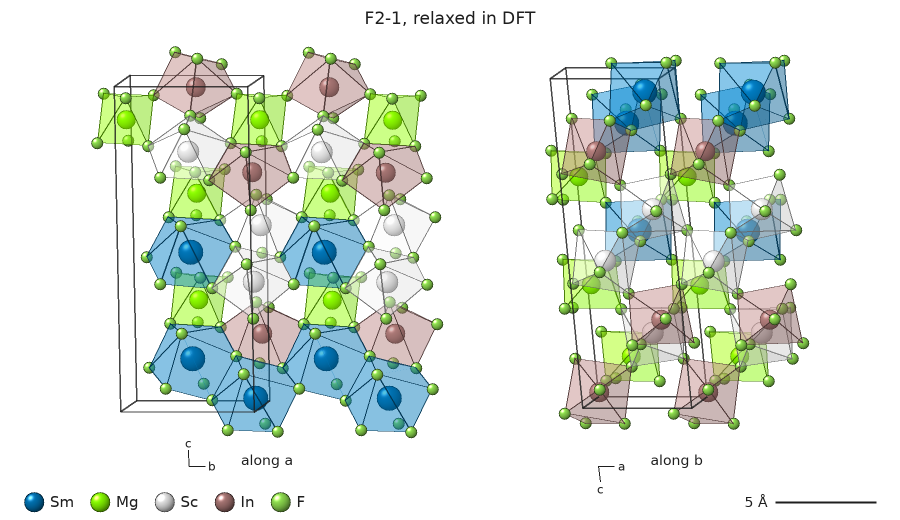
F2-1, relaxed in DFT, seen along a (left) and along b (right), with its conventional cell outlined. Polyhedra are drawn round Sm, Mg, Sc and In.

Volume 13.48 Å³/atom. Energy +11.4 meV/atom above DFT's lowest, where the learned potential had +1.3 above its own lowest of these.
On the final k-mesh, 4×4×2, the largest force is 0.028 eV/Å.
The gap is 6.53 eV, and the smallest direct one 6.58 eV.
The valence top lies at k = (0.000, 0.500, 0.500) in the calculated cell's axes, and is 100% F p. Its inverse masses along x, y and z are 0.12, 0.13 and 0.04 per electron mass.
The conduction bottom lies at k = (0.000, 0.000, 0.000) in the calculated cell's axes, and is 61% In s, 16% F p and 13% F s. Its inverse masses along x, y and z are 1.18, 1.42 and 0.70 per electron mass.
The relaxation and the bands in r²SCAN+rVV10 took 3691 s on 16 CPU cores (AMD EPYC).
The density of states per eV and atom, smeared by 0.1 eV, against the energy in eV from the valence top. An orbital's share counts only what lies in the atoms' spheres. Energies with no states are left out. Columns: total, F p, Sc d, In s, Sm d.
-4.8: 0.03 0.02 0.00 0.01 0.00
-4.6: 0.22 0.13 0.00 0.05 0.00
-4.4: 0.31 0.18 0.00 0.07 0.00
-4.2: 0.09 0.06 0.00 0.02 0.00
-3.8: 0.08 0.06 0.00 0.00 0.00
-3.6: 0.40 0.28 0.01 0.00 0.01
-3.4: 0.63 0.44 0.01 0.00 0.01
-3.2: 0.67 0.47 0.01 0.00 0.01
-3.0: 0.77 0.55 0.01 0.00 0.01
-2.8: 0.73 0.52 0.01 0.00 0.01
-2.6: 0.58 0.41 0.01 0.00 0.01
-2.4: 0.85 0.61 0.01 0.00 0.02
-2.2: 1.07 0.77 0.01 0.00 0.02
-2.0: 1.11 0.81 0.01 0.00 0.02
-1.8: 1.27 0.94 0.01 0.00 0.01
-1.6: 1.30 0.98 0.01 0.00 0.01
-1.4: 1.30 1.01 0.01 0.00 0.01
-1.2: 1.58 1.25 0.01 0.00 0.01
-1.0: 1.74 1.40 0.01 0.00 0.01
-0.8: 1.68 1.37 0.00 0.00 0.01
-0.6: 1.82 1.50 0.00 0.00 0.01
-0.4: 1.86 1.54 0.00 0.00 0.01
-0.2: 1.43 1.19 0.00 0.00 0.01
0.0: 0.44 0.37 0.00 0.00 0.00
0.2: 0.01 0.01 0.00 0.00 0.00
6.6: 0.01 0.00 0.00 0.01 0.00
6.8: 0.07 0.01 0.01 0.03 0.00
7.0: 0.35 0.03 0.18 0.06 0.00
7.2: 0.51 0.05 0.28 0.09 0.00
7.4: 0.73 0.07 0.42 0.10 0.00
7.6: 0.41 0.05 0.21 0.08 0.01
7.8: 0.15 0.01 0.10 0.01 0.00
8.0: 0.19 0.01 0.14 0.00 0.00
8.2: 0.28 0.02 0.20 0.00 0.01
8.4: 0.24 0.02 0.16 0.00 0.01
8.6: 0.45 0.04 0.18 0.00 0.13
8.8: 0.91 0.09 0.11 0.00 0.49
9.0: 0.46 0.04 0.09 0.00 0.23
9.2: 0.12 0.01 0.06 0.00 0.02
9.4: 0.13 0.01 0.06 0.00 0.01
9.6: 0.27 0.03 0.14 0.01 0.02
9.8: 0.29 0.03 0.07 0.00 0.09
10.0: 0.39 0.03 0.04 0.01 0.18
10.2: 0.27 0.03 0.01 0.01 0.14
10.4: 0.32 0.04 0.01 0.01 0.13
10.6: 0.33 0.04 0.01 0.02 0.11
10.8: 0.24 0.03 0.01 0.02 0.05
11.0: 0.21 0.03 0.00 0.01 0.05
11.2: 0.21 0.03 0.00 0.00 0.05
11.4: 0.17 0.02 0.00 0.00 0.04
11.6: 0.23 0.03 0.00 0.00 0.04
11.8: 0.23 0.03 0.00 0.00 0.04
12.0: 0.26 0.03 0.00 0.01 0.06
12.2: 0.32 0.04 0.00 0.01 0.08
12.4: 0.36 0.04 0.00 0.01 0.10
12.6: 0.33 0.04 0.00 0.01 0.08
12.8: 0.26 0.03 0.00 0.01 0.04
13.0: 0.27 0.04 0.00 0.00 0.03
13.2: 0.26 0.03 0.00 0.00 0.02
13.4: 0.23 0.03 0.00 0.00 0.02
13.6: 0.23 0.03 0.00 0.00 0.02
13.8: 0.20 0.03 0.00 0.00 0.01
14.0: 0.22 0.03 0.00 0.00 0.01

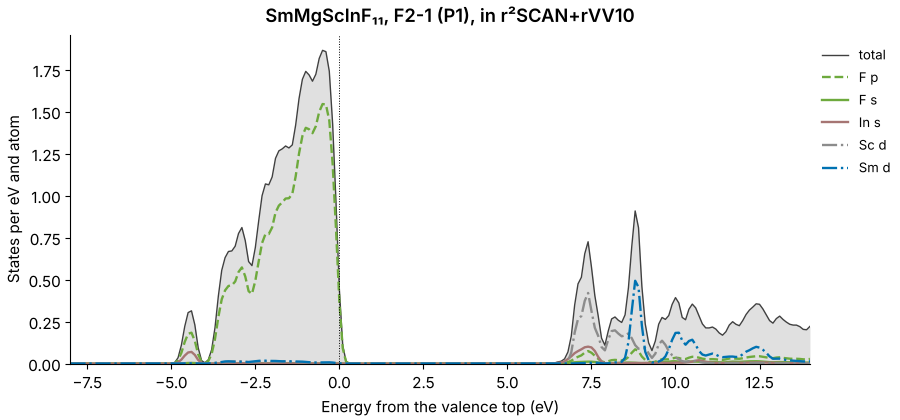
Density of states of F2-1, smeared by 0.1 eV. The gap on the k-mesh is 6.53 eV. The valence top has most weight on F p, and the conduction bottom on In s. No bands along a path were calculated for this cell of 45 atoms.

F2-168, an ordering of polymorph F2, has 45 atoms in the cell that was calculated.
Its relaxation, from the learned potential's structure, with the volume in Å³/atom, the pressure in GPa, the largest force in eV/Å and the energy in meV/atom above the last step's:
13.792 +9.37 5.289 +203.04
14.069 +7.83 5.247 +202.89
14.023 +6.94 4.585 +168.91
13.942 +6.55 3.983 +141.15
13.978 +5.09 3.307 +113.08
14.025 +3.67 2.724 +92.72
14.084 +2.72 2.057 +74.88
14.115 +1.26 1.536 +60.31
14.078 +0.60 1.187 +50.21
14.047 +0.17 0.885 +42.61
14.033 -0.23 0.910 +36.11
14.039 -0.54 0.808 +30.97
14.063 -1.00 0.927 +28.04
14.061 -0.91 0.786 +24.84
14.031 -0.99 0.636 +21.70
13.995 -0.86 0.967 +20.12
13.914 -0.48 0.940 +15.97
13.890 -0.69 0.845 +13.72
13.910 -0.79 0.833 +9.28
13.877 -0.88 0.919 +10.06
13.849 -0.36 0.526 +5.06
13.812 -0.50 0.754 +5.16
13.756 -0.44 0.990 +7.19
13.761 -0.07 0.314 +3.88
13.667 +0.47 1.115 +4.65
13.773 -0.59 0.680 +3.87
13.700 0.00 0.749 +3.18
13.677 -0.05 0.406 +2.78
13.698 -0.31 0.550 +3.38
13.703 -0.25 0.294 +1.78
13.647 +0.09 0.414 +1.48
13.645 -0.06 0.290 +1.43
13.646 -0.09 0.297 +1.47
13.660 +0.04 0.196 +0.63
13.638 -0.07 0.218 +0.57
13.625 -0.15 0.168 +0.52
13.628 +0.04 0.182 +0.30
13.623 -0.03 0.203 +0.28
13.615 -0.07 0.170 +0.13
13.613 -0.21 0.149 +0.09
13.595 +0.07 0.065 0.00
The relaxation didn't finish. Its last structure:
P1; a 5.450, b 6.792, c 16.594, α 91.1, β 94.9, γ 91.2
Sm 0.630 0.503 0.205
Sm 0.854 0.034 0.625
Sm 0.578 0.523 0.523
Mg 0.348 0.996 0.114
Mg 0.092 0.516 0.361
Mg 0.607 0.496 0.869
Sc 0.821 0.009 0.265
Sc 0.351 0.999 0.794
Sc 0.883 0.982 0.969
In 0.086 0.484 0.014
In 0.360 0.023 0.444
In 0.082 0.533 0.709
F 0.079 0.009 0.189
F 0.622 0.990 0.044
F 0.904 0.708 0.285
F 0.888 0.314 0.291
F 0.419 0.497 0.086
F 0.140 0.810 0.042
F 0.806 0.664 0.954
F 0.337 0.494 0.287
F 0.935 0.487 0.122
F 0.554 0.828 0.190
F 0.567 0.174 0.186
F 0.160 0.057 0.545
F 0.553 0.009 0.343
F 0.909 0.691 0.604
F 0.776 0.365 0.640
F 0.287 0.335 0.436
F 0.041 0.014 0.369
F 0.301 0.707 0.430
F 0.307 0.486 0.619
F 0.831 0.546 0.429
F 0.569 0.860 0.536
F 0.671 0.193 0.505
F 0.138 0.994 0.887
F 0.522 0.966 0.692
F 0.637 0.937 0.872
F 0.143 0.171 0.041
F 0.390 0.655 0.785
F 0.114 0.212 0.724
F 0.045 0.856 0.730
F 0.309 0.490 0.923
F 0.879 0.532 0.804
F 0.504 0.262 0.808
F 0.813 0.290 0.945
Sm has 7 or 8 F at 2.18–2.45 Å; Mg has 6 F at 1.90–2.17 Å; Sc has 6 or 7 F at 1.96–2.23 Å; In has 7 F at 2.00–2.26 Å.
By those neighbours, the Sm polyhedra share edges with one another and form isolated groups and chains; no two Mg share an anion; the Sc polyhedra share corners with one another and form isolated groups and chains; no two In share an anion. All the bonds between cations and anions together form a three-dimensional network.

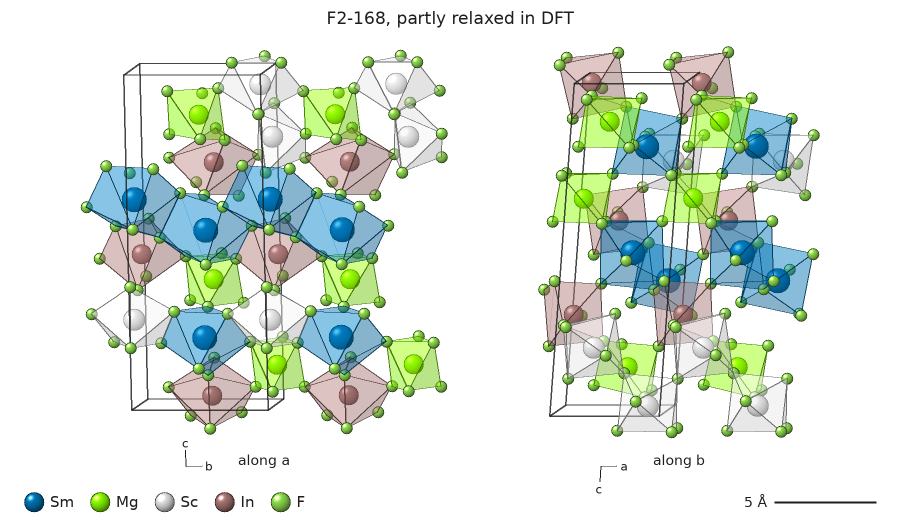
F2-168, partly relaxed in DFT, seen along a (left) and along b (right), with its conventional cell outlined. Polyhedra are drawn round Sm, Mg, Sc and In.

Volume 13.59 Å³/atom. Energy +21.8 meV/atom above DFT's lowest, where the learned potential had +12.7 above its own lowest of these.
On the final k-mesh, 4×4×2, the largest force is 0.063 eV/Å.
The gap is 6.29 eV, and direct.
The valence top lies at k = (0.000, 0.000, 0.000) in the calculated cell's axes, and is 98% F p. Its inverse masses along x, y and z are 0.00, 0.08 and 0.00 per electron mass.
The conduction bottom lies at k = (0.000, 0.000, 0.000) in the calculated cell's axes, and is 62% In s, 17% F p, 12% F s and 3% Sm s. Its inverse masses along x, y and z are 1.16, 1.36 and 0.63 per electron mass.
The relaxation and the bands in r²SCAN+rVV10 took 14971 s on 16 CPU cores (AMD EPYC).
The density of states per eV and atom, smeared by 0.1 eV, against the energy in eV from the valence top. An orbital's share counts only what lies in the atoms' spheres. Energies with no states are left out. Columns: total, Sc d, In s, Sm d, F p.
-5.0: 0.02 0.00 0.00 0.00 0.01
-4.8: 0.12 0.00 0.03 0.00 0.07
-4.6: 0.19 0.00 0.04 0.00 0.11
-4.4: 0.24 0.00 0.05 0.00 0.14
-4.2: 0.10 0.00 0.02 0.00 0.06
-4.0: 0.07 0.00 0.00 0.00 0.04
-3.8: 0.27 0.00 0.00 0.01 0.19
-3.6: 0.38 0.00 0.00 0.01 0.26
-3.4: 0.58 0.01 0.00 0.01 0.41
-3.2: 0.72 0.01 0.00 0.02 0.51
-3.0: 0.81 0.02 0.00 0.01 0.57
-2.8: 0.82 0.01 0.00 0.01 0.59
-2.6: 0.86 0.01 0.00 0.01 0.61
-2.4: 1.03 0.01 0.00 0.01 0.74
-2.2: 1.17 0.01 0.00 0.02 0.85
-2.0: 1.19 0.01 0.00 0.01 0.89
-1.8: 1.15 0.01 0.00 0.01 0.87
-1.6: 1.19 0.01 0.00 0.01 0.92
-1.4: 1.54 0.01 0.00 0.01 1.21
-1.2: 1.82 0.01 0.00 0.01 1.46
-1.0: 1.85 0.00 0.00 0.01 1.50
-0.8: 1.69 0.00 0.00 0.01 1.39
-0.6: 1.78 0.00 0.00 0.01 1.47
-0.4: 1.52 0.00 0.00 0.00 1.27
-0.2: 0.59 0.00 0.00 0.00 0.50
0.0: 0.27 0.00 0.00 0.00 0.23
0.2: 0.02 0.00 0.00 0.00 0.02
6.2: 0.01 0.00 0.00 0.00 0.00
6.4: 0.02 0.00 0.01 0.00 0.00
6.6: 0.05 0.00 0.03 0.00 0.01
6.8: 0.14 0.04 0.05 0.00 0.02
7.0: 0.62 0.35 0.09 0.00 0.06
7.2: 0.47 0.25 0.08 0.00 0.05
7.4: 0.42 0.21 0.08 0.01 0.05
7.6: 0.45 0.30 0.03 0.00 0.04
7.8: 0.30 0.21 0.01 0.00 0.02
8.0: 0.39 0.28 0.00 0.01 0.03
8.2: 0.29 0.16 0.00 0.05 0.02
8.4: 0.35 0.04 0.00 0.19 0.03
8.6: 0.47 0.07 0.00 0.24 0.04
8.8: 0.27 0.10 0.00 0.09 0.02
9.0: 0.40 0.13 0.00 0.14 0.04
9.2: 0.40 0.12 0.00 0.14 0.04
9.4: 0.13 0.03 0.00 0.03 0.01
9.6: 0.25 0.03 0.00 0.08 0.02
9.8: 0.36 0.07 0.01 0.11 0.03
10.0: 0.26 0.05 0.01 0.07 0.03
10.2: 0.33 0.02 0.01 0.11 0.04
10.4: 0.33 0.01 0.01 0.13 0.04
10.6: 0.26 0.01 0.01 0.08 0.03
10.8: 0.23 0.00 0.00 0.07 0.03
11.0: 0.28 0.00 0.00 0.10 0.03
11.2: 0.26 0.00 0.01 0.07 0.03
11.4: 0.24 0.00 0.01 0.05 0.03
11.6: 0.25 0.00 0.00 0.05 0.03
11.8: 0.31 0.00 0.01 0.08 0.04
12.0: 0.30 0.00 0.01 0.07 0.04
12.2: 0.24 0.00 0.00 0.06 0.03
12.4: 0.30 0.00 0.01 0.06 0.04
12.6: 0.29 0.00 0.01 0.05 0.04
12.8: 0.23 0.00 0.01 0.04 0.03
13.0: 0.26 0.00 0.00 0.03 0.03
13.2: 0.26 0.00 0.00 0.03 0.03
13.4: 0.23 0.00 0.00 0.02 0.03
13.6: 0.21 0.00 0.00 0.02 0.03
13.8: 0.24 0.00 0.00 0.02 0.03

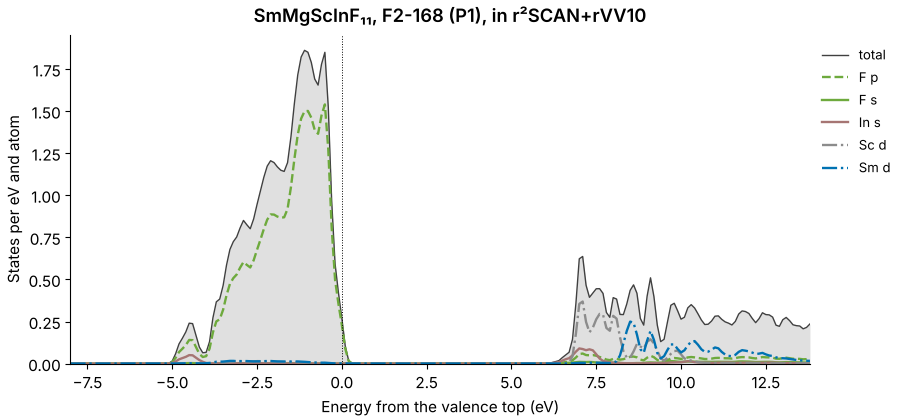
Density of states of F2-168, smeared by 0.1 eV. The gap on the k-mesh is 6.29 eV. The valence top has most weight on F p, and the conduction bottom on In s. No bands along a path were calculated for this cell of 45 atoms.

F2-361, an ordering of polymorph F2, has 45 atoms in the cell that was calculated.
Relaxed:
P1; a 5.527, b 6.597, c 16.865, α 93.2, β 91.8, γ 91.8
Sm 0.815 0.016 0.252
Sm 0.373 0.055 0.459
Sm 0.062 0.495 0.366
Mg 0.358 0.975 0.098
Mg 0.588 0.520 0.548
Mg 0.580 0.553 0.859
Sc 0.078 0.458 0.012
Sc 0.837 0.982 0.617
Sc 0.887 0.951 0.967
In 0.591 0.500 0.188
In 0.367 0.027 0.795
In 0.087 0.531 0.707
F 0.115 0.033 0.175
F 0.652 0.900 0.050
F 0.864 0.688 0.273
F 0.748 0.344 0.288
F 0.369 0.495 0.089
F 0.131 0.786 0.035
F 0.837 0.620 0.942
F 0.298 0.464 0.258
F 0.889 0.501 0.118
F 0.506 0.811 0.191
F 0.579 0.179 0.160
F 0.035 0.960 0.519
F 0.676 0.021 0.376
F 0.862 0.650 0.614
F 0.992 0.260 0.637
F 0.313 0.405 0.470
F 0.131 0.152 0.349
F 0.273 0.777 0.383
F 0.373 0.535 0.633
F 0.779 0.501 0.455
F 0.557 0.825 0.537
F 0.616 0.211 0.557
F 0.103 0.972 0.876
F 0.585 0.990 0.697
F 0.602 0.897 0.885
F 0.193 0.154 0.025
F 0.341 0.687 0.788
F 0.167 0.290 0.779
F 0.098 0.910 0.699
F 0.314 0.492 0.929
F 0.813 0.611 0.778
F 0.607 0.267 0.826
F 0.804 0.247 0.977
Sm has 7 F at 2.15–2.46 Å; Mg has 6 F at 1.90–2.29 Å; Sc has 7 F at 1.96–2.29 Å; In has 6 or 7 F at 2.02–2.33 Å.
By those neighbours, the Sm polyhedra share corners and edges with one another and form sheets; no two Mg share an anion; the Sc polyhedra share edges with one another and form isolated groups and chains; the In polyhedra share corners with one another and form isolated groups and chains. All the bonds between cations and anions together form a three-dimensional network.
Volume 13.63 Å³/atom. Energy +40.4 meV/atom above DFT's lowest, where the learned potential had +18.7 above its own lowest of these.
On the final k-mesh, 4×4×2, the largest force is 0.034 eV/Å.
The gap is 5.75 eV, and direct.
The valence top lies at k = (0.000, 0.000, 0.000) in the calculated cell's axes, and is 99% F p. Its inverse masses along x, y and z are 0.21, 0.01 and 0.00 per electron mass.
The conduction bottom lies at k = (0.000, 0.000, 0.000) in the calculated cell's axes, and is 61% In s, 16% F p and 13% F s. Its inverse masses along x, y and z are 1.14, 1.41 and 0.92 per electron mass.
The relaxation and the bands in r²SCAN+rVV10 took 20150 s on 16 CPU cores (AMD EPYC).

F2-67, an ordering of polymorph F2, has 45 atoms in the cell that was calculated.
Its relaxation, from the learned potential's structure, with the volume in Å³/atom, the pressure in GPa, the largest force in eV/Å and the energy in meV/atom above the last step's:
13.792 +8.74 4.812 +194.41
13.569 +9.98 4.843 +193.52
13.490 +9.37 4.344 +164.16
13.519 +8.35 3.777 +140.00
13.606 +6.23 2.707 +102.41
13.682 +4.60 1.920 +80.10
13.636 +3.58 1.363 +59.99
13.786 +2.25 1.167 +49.81
13.851 +1.29 1.043 +41.17
13.948 +0.28 0.912 +35.26
13.991 -0.39 1.947 +33.91
13.919 -0.57 0.790 +31.13
13.906 -0.60 0.625 +27.34
13.865 -0.57 0.516 +24.70
13.795 -0.52 0.491 +22.47
13.735 -0.21 0.673 +20.67
13.724 -0.04 0.666 +19.40
13.618 +0.52 0.694 +21.43
13.672 -0.03 0.736 +19.42
13.719 -0.19 0.465 +18.09
13.691 -0.26 0.784 +17.14
13.690 -0.34 0.882 +18.02
13.683 -0.24 0.569 +15.15
13.712 -0.17 0.640 +14.37
13.700 -0.46 0.609 +12.60
13.673 -0.60 0.679 +10.45
13.610 -0.12 0.657 +9.54
13.618 -0.26 0.740 +8.05
13.623 -0.41 0.675 +5.97
13.631 -0.44 0.570 +5.89
13.626 -0.48 0.447 +4.12
13.523 +0.28 1.104 +4.10
13.536 0.00 0.728 +2.67
13.555 -0.21 0.704 +2.17
13.523 +0.22 0.813 +2.17
13.516 -0.06 0.388 +1.29
13.532 +0.19 0.250 +0.82
13.536 -0.22 0.218 +0.72
13.513 +0.03 0.153 +0.60
13.526 -0.10 0.126 +0.53
13.519 -0.02 0.158 +0.44
13.519 -0.12 0.159 +0.33
13.250 +1.28 0.155 +1.43
13.487 +0.12 0.022 +0.05
13.500 +0.10 0.037 0.00
Relaxed:
P1; a 5.445, b 6.757, c 16.585, α 89.6, β 84.7, γ 89.2
Sm 0.312 0.007 0.904
Sm 0.834 0.004 0.704
Sm 0.592 0.506 0.809
Mg 0.323 0.013 0.540
Mg 0.831 0.003 0.066
Mg 0.086 0.507 0.306
Sc 0.100 0.503 0.985
Sc 0.804 0.007 0.395
Sc 0.556 0.506 0.162
In 0.088 0.509 0.633
In 0.627 0.508 0.453
In 0.359 0.007 0.213
F 0.087 0.960 0.801
F 0.576 0.975 0.996
F 0.904 0.331 0.733
F 0.768 0.661 0.688
F 0.405 0.331 0.926
F 0.013 0.196 0.989
F 0.794 0.506 0.062
F 0.279 0.563 0.732
F 0.908 0.497 0.888
F 0.499 0.184 0.785
F 0.628 0.847 0.816
F 0.058 0.995 0.471
F 0.566 0.043 0.615
F 0.883 0.318 0.378
F 0.868 0.697 0.372
F 0.428 0.496 0.566
F 0.136 0.825 0.616
F 0.101 0.199 0.606
F 0.346 0.518 0.380
F 0.919 0.519 0.525
F 0.537 0.191 0.465
F 0.550 0.826 0.473
F 0.112 0.022 0.129
F 0.567 0.006 0.309
F 0.622 0.193 0.138
F 0.339 0.667 0.907
F 0.305 0.325 0.237
F 0.292 0.689 0.233
F 0.061 0.009 0.301
F 0.297 0.507 0.081
F 0.819 0.495 0.234
F 0.636 0.817 0.145
F 0.030 0.812 0.998
Sm has 8 F at 2.18–2.47 Å; Mg has 6 F at 1.91–2.04 Å; Sc has 7 F at 1.95–2.18 Å; In has 7 F at 2.02–2.22 Å.
By those neighbours, the Sm polyhedra share corners and edges with one another and form sheets; no two Mg share an anion; the Sc polyhedra share corners with one another and form isolated groups and chains; the In polyhedra share corners with one another and form isolated groups and chains. All the bonds between cations and anions together form a three-dimensional network.

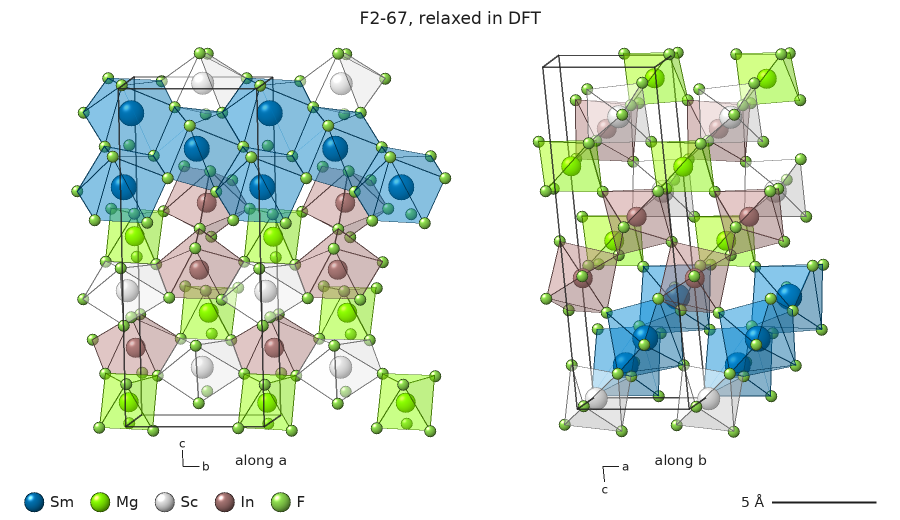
F2-67, relaxed in DFT, seen along a (left) and along b (right), with its conventional cell outlined. Polyhedra are drawn round Sm, Mg, Sc and In.

Volume 13.50 Å³/atom. Energy +10.6 meV/atom above DFT's lowest, where the learned potential had +2.3 above its own lowest of these.
On the final k-mesh, 4×4×2, the largest force is 0.031 eV/Å.
The gap is 6.05 eV, and the smallest direct one 6.06 eV.
The valence top lies at k = (0.500, 0.000, 0.500) in the calculated cell's axes, and is 99% F p. Its inverse masses along x, y and z are 0.03, 0.09 and 0.02 per electron mass.
The conduction bottom lies at k = (0.000, 0.000, 0.000) in the calculated cell's axes, and is 68% In s, 16% F p and 12% F s. Its inverse masses along x, y and z are 1.46, 1.30 and 0.26 per electron mass.
The relaxation and the bands in r²SCAN+rVV10 took 24558 s on 16 CPU cores (AMD EPYC).
The density of states per eV and atom, smeared by 0.1 eV, against the energy in eV from the valence top. An orbital's share counts only what lies in the atoms' spheres. Energies with no states are left out. Columns: total, Sm d, Sc d, F p, In s.
-5.0: 0.04 0.00 0.00 0.02 0.01
-4.8: 0.11 0.00 0.00 0.06 0.03
-4.6: 0.17 0.00 0.00 0.10 0.04
-4.4: 0.15 0.00 0.00 0.09 0.03
-4.2: 0.13 0.00 0.00 0.08 0.02
-4.0: 0.06 0.00 0.00 0.04 0.01
-3.8: 0.14 0.00 0.00 0.09 0.00
-3.6: 0.39 0.01 0.01 0.27 0.00
-3.4: 0.55 0.01 0.01 0.38 0.00
-3.2: 0.69 0.01 0.01 0.48 0.00
-3.0: 0.83 0.01 0.02 0.59 0.00
-2.8: 0.71 0.01 0.01 0.50 0.00
-2.6: 0.73 0.02 0.01 0.52 0.00
-2.4: 1.00 0.02 0.01 0.72 0.00
-2.2: 1.13 0.02 0.01 0.82 0.00
-2.0: 1.09 0.01 0.01 0.80 0.00
-1.8: 1.17 0.01 0.01 0.87 0.00
-1.6: 1.23 0.01 0.01 0.94 0.00
-1.4: 1.42 0.01 0.01 1.11 0.00
-1.2: 1.66 0.01 0.01 1.32 0.00
-1.0: 1.77 0.01 0.00 1.43 0.00
-0.8: 1.67 0.01 0.00 1.37 0.00
-0.6: 1.80 0.01 0.00 1.48 0.00
-0.4: 1.87 0.01 0.00 1.55 0.00
-0.2: 1.06 0.00 0.00 0.89 0.00
0.0: 0.39 0.00 0.00 0.33 0.00
0.2: 0.02 0.00 0.00 0.02 0.00
6.0: 0.01 0.00 0.00 0.00 0.01
6.2: 0.02 0.00 0.00 0.00 0.01
6.4: 0.03 0.00 0.00 0.01 0.02
6.6: 0.06 0.00 0.00 0.01 0.03
6.8: 0.06 0.00 0.01 0.01 0.03
7.0: 0.31 0.00 0.18 0.02 0.04
7.2: 0.42 0.00 0.24 0.04 0.06
7.4: 0.61 0.00 0.39 0.06 0.06
7.6: 0.34 0.00 0.21 0.04 0.04
7.8: 0.36 0.01 0.20 0.04 0.05
8.0: 0.45 0.01 0.28 0.04 0.03
8.2: 0.29 0.01 0.19 0.02 0.01
8.4: 0.32 0.08 0.13 0.03 0.01
8.6: 0.46 0.18 0.11 0.04 0.00
8.8: 0.41 0.21 0.06 0.04 0.00
9.0: 0.39 0.19 0.08 0.03 0.00
9.2: 0.33 0.15 0.08 0.03 0.00
9.4: 0.13 0.02 0.05 0.01 0.00
9.6: 0.28 0.06 0.11 0.02 0.01
9.8: 0.28 0.09 0.07 0.02 0.01
10.0: 0.30 0.10 0.06 0.03 0.00
10.2: 0.33 0.14 0.04 0.03 0.00
10.4: 0.28 0.09 0.01 0.03 0.01
10.6: 0.28 0.08 0.01 0.03 0.01
10.8: 0.24 0.06 0.00 0.03 0.01
11.0: 0.24 0.08 0.00 0.03 0.01
11.2: 0.20 0.06 0.00 0.03 0.00
11.4: 0.24 0.07 0.00 0.03 0.00
11.6: 0.31 0.09 0.00 0.04 0.01
11.8: 0.31 0.09 0.00 0.04 0.01
12.0: 0.33 0.10 0.00 0.04 0.01
12.2: 0.34 0.08 0.00 0.04 0.01
12.4: 0.29 0.06 0.00 0.04 0.01
12.6: 0.28 0.05 0.00 0.04 0.01
12.8: 0.29 0.05 0.00 0.04 0.00
13.0: 0.23 0.04 0.00 0.03 0.00
13.2: 0.26 0.02 0.00 0.03 0.00
13.4: 0.23 0.02 0.00 0.03 0.00
13.6: 0.22 0.01 0.00 0.03 0.00
13.8: 0.20 0.01 0.00 0.02 0.00
14.0: 0.23 0.01 0.00 0.03 0.00

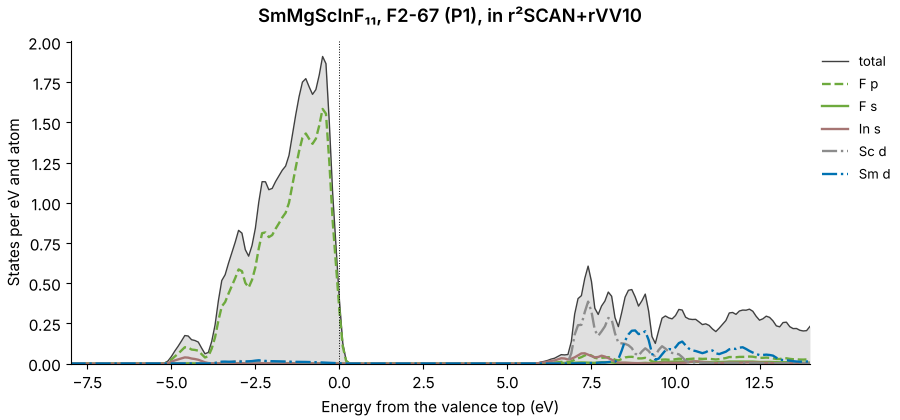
Density of states of F2-67, smeared by 0.1 eV. The gap on the k-mesh is 6.05 eV. The valence top has most weight on F p, and the conduction bottom on In s. No bands along a path were calculated for this cell of 45 atoms.
